# Inelastic neutron scattering: MnSnN6O18, polymorph S1

The nominal charges in MnSnN6O18 are Mn +4, Sn +2, N +5 and O -2.

The phonons here are calculated in the learned interatomic potential that was used for the structure search.

A neutron that creates a phonon loses that phonon's energy, so the scattering at each momentum transfer Q maps the spectrum. For one mode of angular frequency ω and eigenvector e, the strength is |Σ b·exp(−Q·U·Q/2)·(Q·e)/√m|²·(n + 1)·ħ/(2ω). Σ runs over the primitive cell's N atoms, b is the natural element's coherent scattering length in pymatgen's table, U the atom's mean square displacement, m its mass and n the mode's occupation. The dynamical matrix is taken at Q with the atoms' positions in its phases, so e already holds the phase factor through which the atoms interfere. S(Q, E) is the sum of the strengths in an energy bin, averaged over the directions of Q, and divided by N and by the bin's width. Modes under 0.1 THz are left out.

## Polymorph S1

The phonons are the learned potential's, from a supercell of 3588 atoms. In each of 40 shells of Q, 0.25 1/Å thick, 100 vectors were drawn at random. The table gives S(Q, E) in thousandths of fm² per meV and atom, averaged over ranges of Q in 1/Å. Empty rows are skipped. Below the optical modes the scattering comes from few of the vectors, and is the least sure. Warming fills the low modes, but its thermal factor also weakens every one-phonon line, so the warm spectrum can lie under the cold one at high energies.

| Energy (meV) | 20 K, Q 0 to 2 | 20 K, Q 2 to 4 | 20 K, Q 4 to 6 | 20 K, Q 6 to 8 | 20 K, Q 8 to 10 | 300 K, Q 2 to 10 |
| --- | --- | --- | --- | --- | --- | --- |
| 0.0 to 2.6 | 0.4 | 4.6 | 9.3 | 40.5 | 47.1 | 118.1 |
| 2.6 to 5.2 | 4.2 | 27.9 | 46.9 | 96.2 | 166.8 | 258.1 |
| 5.2 to 7.8 | 11.0 | 57.7 | 155.8 | 275.4 | 399.3 | 473.2 |
| 7.8 to 10.4 | 16.6 | 80.1 | 233.6 | 427.0 | 526.8 | 500.2 |
| 10.4 to 13.1 | 11.1 | 55.3 | 154.1 | 282.5 | 331.9 | 253.5 |
| 13.1 to 15.7 | 12.4 | 58.2 | 158.1 | 309.2 | 359.6 | 240.2 |
| 15.7 to 18.3 | 8.5 | 40.9 | 116.3 | 213.6 | 258.2 | 157.6 |
| 18.3 to 20.9 | 9.2 | 42.4 | 110.9 | 197.3 | 256.0 | 133.6 |
| 20.9 to 23.5 | 4.0 | 15.5 | 42.2 | 81.6 | 99.1 | 51.8 |
| 23.5 to 26.1 | 6.4 | 30.0 | 81.9 | 148.8 | 189.8 | 91.3 |
| 26.1 to 28.7 | 5.1 | 24.6 | 59.1 | 116.1 | 153.5 | 66.3 |
| 28.7 to 31.3 | 1.0 | 4.6 | 11.6 | 23.1 | 27.0 | 12.8 |
| 31.3 to 33.9 | 1.1 | 4.8 | 13.5 | 26.9 | 34.3 | 14.1 |
| 33.9 to 36.5 | 3.6 | 14.3 | 35.6 | 74.3 | 86.6 | 38.7 |
| 36.5 to 39.2 | 0.5 | 2.4 | 5.0 | 12.7 | 12.6 | 5.9 |
| 41.8 to 44.4 | 0.9 | 8.8 | 24.8 | 46.4 | 59.7 | 23.4 |
| 44.4 to 47.0 | 1.3 | 4.4 | 12.8 | 24.6 | 29.4 | 11.8 |
| 47.0 to 49.6 | 1.8 | 8.7 | 25.4 | 46.1 | 62.4 | 22.4 |
| 49.6 to 52.2 | 0.3 | 1.2 | 2.6 | 5.9 | 7.7 | 2.7 |
| 86.1 to 88.7 | 1.7 | 9.0 | 42.8 | 68.3 | 86.3 | 28.3 |
| 88.7 to 91.4 | 0.4 | 2.2 | 9.7 | 15.8 | 20.9 | 6.5 |
| 91.4 to 94.0 | 1.6 | 7.5 | 37.2 | 54.6 | 73.4 | 23.0 |
| 99.2 to 101.8 | 1.4 | 22.5 | 72.1 | 122.1 | 182.4 | 53.6 |
| 120.1 to 122.7 | 0.6 | 3.0 | 8.0 | 14.2 | 19.3 | 6.4 |
| 122.7 to 125.3 | 1.1 | 5.7 | 13.6 | 27.4 | 33.8 | 11.5 |
| 125.3 to 127.9 | 0.5 | 2.4 | 6.2 | 12.4 | 16.9 | 5.3 |
| 127.9 to 130.5 | 0.4 | 1.8 | 4.5 | 8.2 | 10.7 | 3.6 |
| 154.0 to 156.6 | 0.1 | 1.4 | 2.4 | 4.6 | 7.8 | 2.3 |
| 156.6 to 159.2 | 0.9 | 9.0 | 16.5 | 28.7 | 51.0 | 15.1 |
| 159.2 to 161.8 | 0.5 | 4.3 | 7.8 | 12.2 | 24.1 | 6.9 |
| 161.8 to 164.4 | 0.2 | 2.3 | 4.2 | 7.6 | 13.4 | 3.9 |
| 164.4 to 167.1 | 0.2 | 2.7 | 4.5 | 8.1 | 14.7 | 4.3 |
| 167.1 to 169.7 | 0.1 | 1.4 | 1.8 | 4.0 | 7.0 | 2.0 |
| 198.4 to 201.0 | 1.0 | 12.2 | 20.2 | 31.1 | 65.9 | 18.0 |
| 201.0 to 203.6 | 0.4 | 5.4 | 8.4 | 13.8 | 27.6 | 7.8 |
| 203.6 to 206.2 | 0.2 | 2.7 | 3.8 | 6.9 | 13.1 | 3.7 |

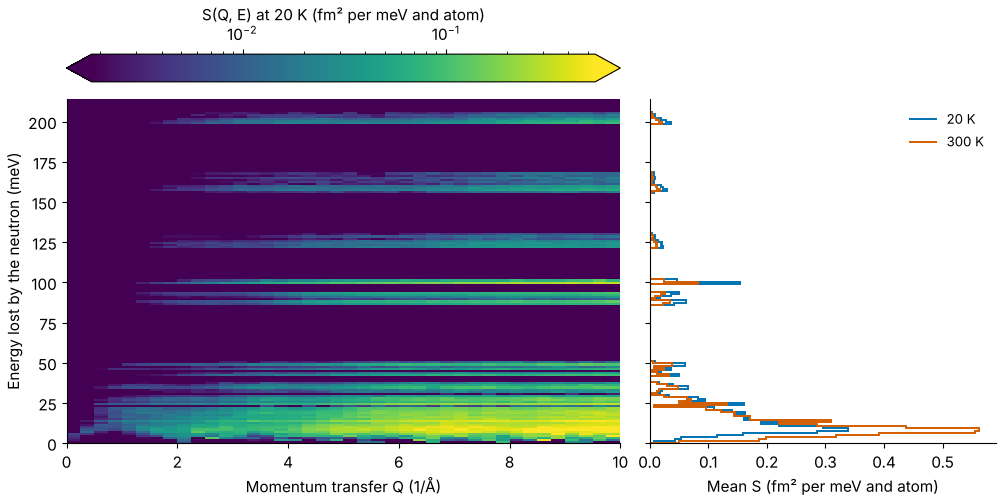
The coherent one-phonon scattering by a powder of S1 at 20 K (left, on a logarithmic scale), and its mean over Q from 2 to 10 1/Å at two temperatures (right). The speckle comes from sampling 100 vectors in each shell of Q.

These are the peaks of the mean spectrum at 20 K. A peak is a bin, 1.31 meV wide, that stands over three combined standard errors above the dip between it and any higher one. The search starts after the first bin that lies wholly above 0.1 THz, and at most the ten highest are listed.

| Energy (meV) | THz | S (fm² per meV and atom) | Standard error of S over ten batches of directions |
| --- | --- | --- | --- |
| 8.5 | 2.05 | 0.3383 | ±0.0099 |
| 13.7 | 3.31 | 0.2819 | ±0.0045 |
| 18.9 | 4.58 | 0.1633 | ±0.0032 |
| 24.1 | 5.84 | 0.1608 | ±0.0023 |
| 26.8 | 6.47 | 0.0945 | ±0.0017 |
| 34.6 | 8.36 | 0.0648 | ±0.0014 |
| 48.9 | 11.83 | 0.0598 | ±0.0014 |
| 88.1 | 21.30 | 0.0620 | ±0.0014 |
| 93.3 | 22.56 | 0.0505 | ±0.0006 |
| 99.8 | 24.14 | 0.1534 | ±0.0030 |

## Limits

As a test, six supercells were drawn from the harmonic phonons' own distribution of displacements, with zero-point motion. This is the rms force that the harmonic constants miss in them, as a share of the whole, at the first of 100, 300 and 600 K where it passes 40%. The test's supercell is smaller than the phonons', and has harmonic constants of its own. A large share need not shift an element's mean frequency much.

| T (K) | All atoms of S1 | N | O | Mn | Sn |
| --- | --- | --- | --- | --- | --- |
| 600 | 48% | 35% | 56% | 45% | 31% |

The bars cover the sampling alone. Incoherent scattering, absorption, scattering by several phonons and the modes' widths are left out, as is which Q and E an instrument can reach. In S1 48% of the rms force at 600 K isn't harmonic, so its values at that temperature and above are rough. No separate long-range electric term is added to the phonons, so the splitting of longitudinal from transverse optical modes is missing at Γ and rough near it. The potential has no spins, and magnetic scattering is left out.
